# The search for the structures of Zn4Cu5Si2

Zn4Cu5Si2 is treated as an alloy, with no charges. A search relaxed 38107 starts, in cells of up to 55 atoms, and found 3899 distinct states, numbered from the lowest. These energies come from a learned interatomic potential, not from DFT, and are for static structures at zero pressure. They are in meV per atom above the lowest state. A structure is given by its space group, its conventional cell in Å and degrees, and one atom of each site, with its Wyckoff position and fractional coordinates. Wave vectors and meshes refer to the primitive cell that was calculated, which isn't always the one printed. An atom's neighbours are those within 1.2 times the distance of its nearest, with each distance scaled by the two atoms' covalent radii, and any within the sum of those radii.

## The course of the search

Of the states, 3 lie within 5 meV/atom of the lowest, 33 within 10, 1013 within 25, 2385 within 50 and 3898 within 100. After the first search, 3 more lineages each began from starts of their own, and then all were merged. Before the merger the first search ended at +11.7 meV/atom, and the others at +10.6, 0.0 and 0.0. No start reached the lowest state directly: it came from changing or reordering another. Within 50 meV/atom of it, starts reached 2373 states, 1771 of them only once and 204 twice. By the Chao1 estimate about 7646 more in that range were missed.

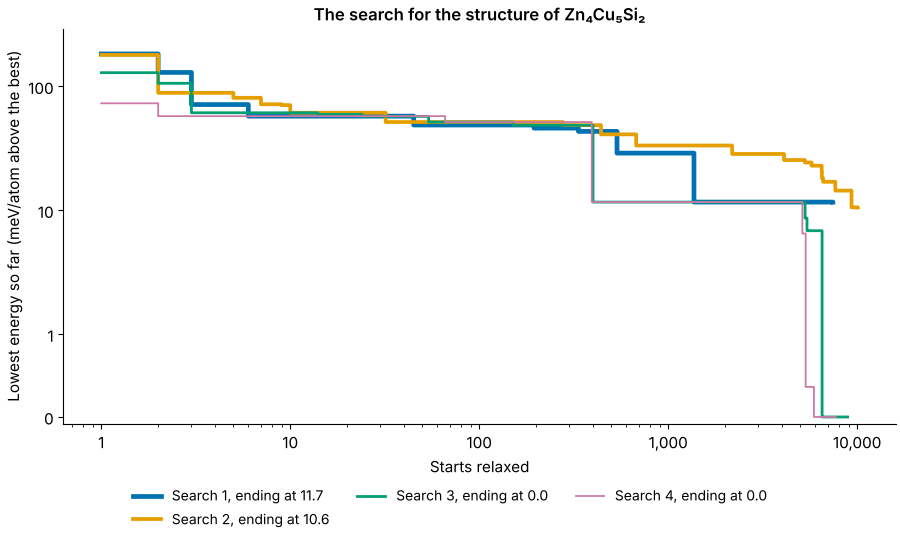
The lowest energy against the number of starts in 4 independent searches, which ended at 11.7, 10.6, 0.0 and 0.0 meV/atom above the lowest state. They were then merged, and 3,960 more starts, not shown, found nothing lower. The energy axis is linear up to 1 meV/atom and logarithmic above.

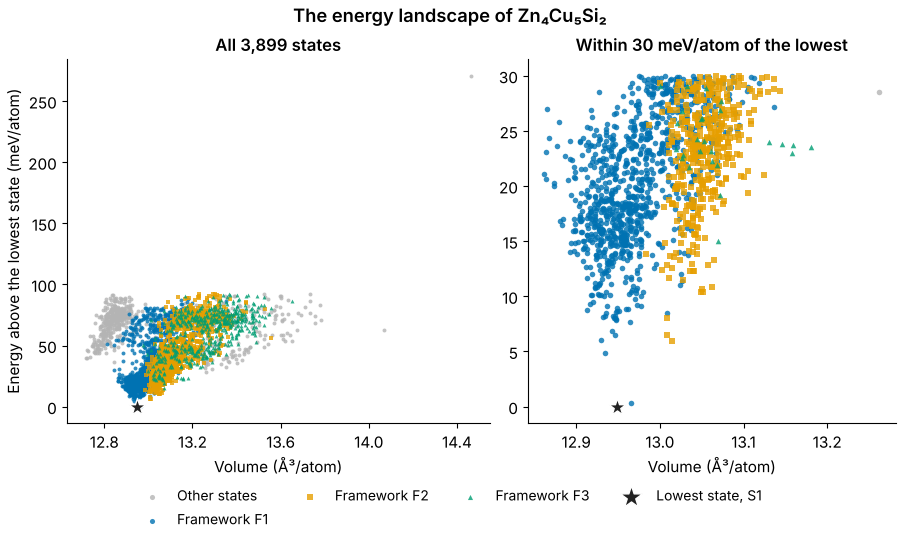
The energy and volume of the 3,899 states that the search relaxed fully, of which 1,412 lie within 30 meV/atom of the lowest. The lowest, S1, has space group P2/m and 12.95 Å³/atom. Only the lower starts were followed to the end, so high states are under-counted. A framework's colour marks any state that loosely matches its geometry, in a cell of any size.

## The low-lying structures

S1, with 22 atoms in the cell that was calculated:
P2/m; a 5.928, b 5.589, c 8.598, α 90.0, β 90.1, γ 90.0
Zn 2n 0.176 0.500 0.381
Zn 2m 0.794 0.000 0.355
Zn 2n 0.721 0.500 0.010
Zn 2m 0.278 0.000 0.990
Si 2n 0.245 0.500 0.673
Si 2m 0.774 0.000 0.655
Cu 4o 0.523 0.253 0.798
Cu 2l 0.500 0.748 0.500
Cu 4o 0.014 0.748 0.159
Zn has 8 to 12 neighbours at 2.54–2.79 Å (uncounted ones from 2.81); Cu has 12 neighbours at 2.39–2.82 Å; Si has 8 or 9 neighbours at 2.39–2.73 Å (uncounted ones from 2.81).
Volume 12.95 Å³/atom. Energy 0.0 meV/atom.

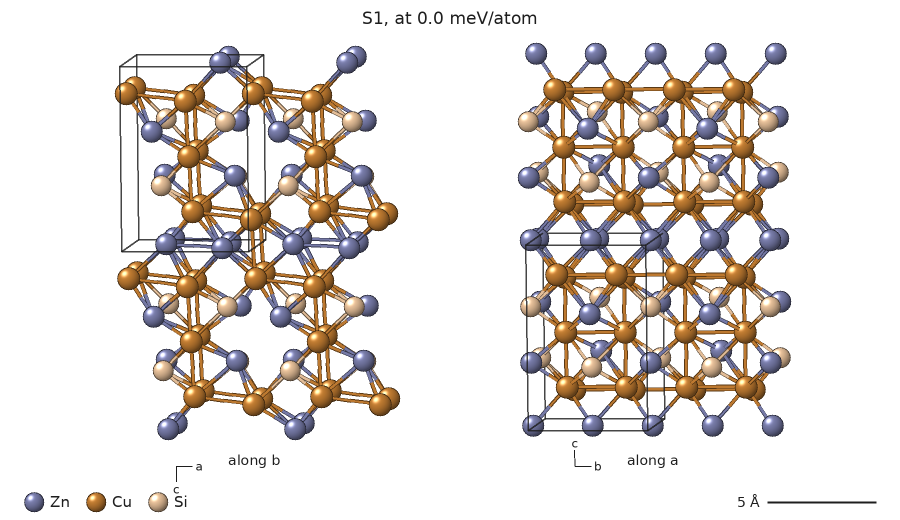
S1, at 0.0 meV/atom, seen along b (left) and along a (right), with its conventional cell outlined.

S2, with 22 atoms in the cell that was calculated:
Pccm; a 5.895, b 8.598, c 5.628, α 90.0, β 90.0, γ 90.0
Zn 4q 0.690 0.131 0.500
Zn 4q 0.223 0.500 0.500
Si 4q 0.737 0.835 0.500
Cu 4k 0.000 0.701 0.250
Cu 2e 0.000 0.000 0.750
Cu 4l 0.500 0.340 0.750
Zn has 8 or 11 neighbours at 2.53–2.81 Å (uncounted ones from 2.84); Cu has 12 or 13 neighbours at 2.39–2.97 Å; Si has 8 neighbours at 2.39–2.56 Å.
Volume 12.97 Å³/atom. Energy +0.4 meV/atom.

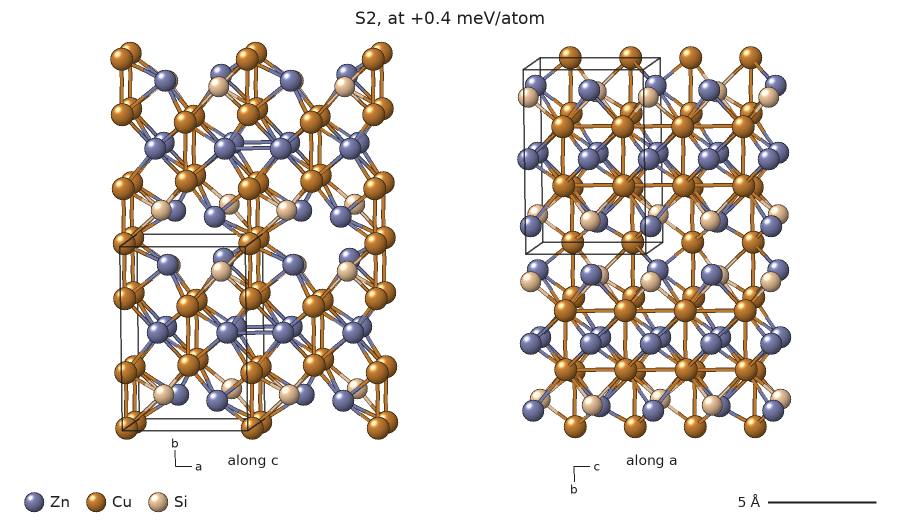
S2, at +0.4 meV/atom, seen along c (left) and along a (right), with its conventional cell outlined.

S3, with 22 atoms in the cell that was calculated:
C2/m; a 17.213, b 5.581, c 5.925, α 90.0, β 90.0, γ 90.0
Zn 4i 0.424 0.000 0.788
Zn 4i 0.440 0.500 0.174
Zn 4i 0.246 0.000 0.282
Zn 4i 0.243 0.500 0.276
Si 4i 0.087 0.000 0.247
Si 4i 0.075 0.500 0.779
Cu 4h 0.000 0.751 0.500
Cu 8j 0.351 0.745 0.471
Cu 8j 0.171 0.245 0.984
Zn has 9 to 12 neighbours at 2.53–2.91 Å (uncounted ones from 2.82); Cu has 12 neighbours at 2.41–2.85 Å; Si has 8 or 9 neighbours at 2.41–2.74 Å (uncounted ones from 2.80).
Volume 12.93 Å³/atom. Energy +4.9 meV/atom.

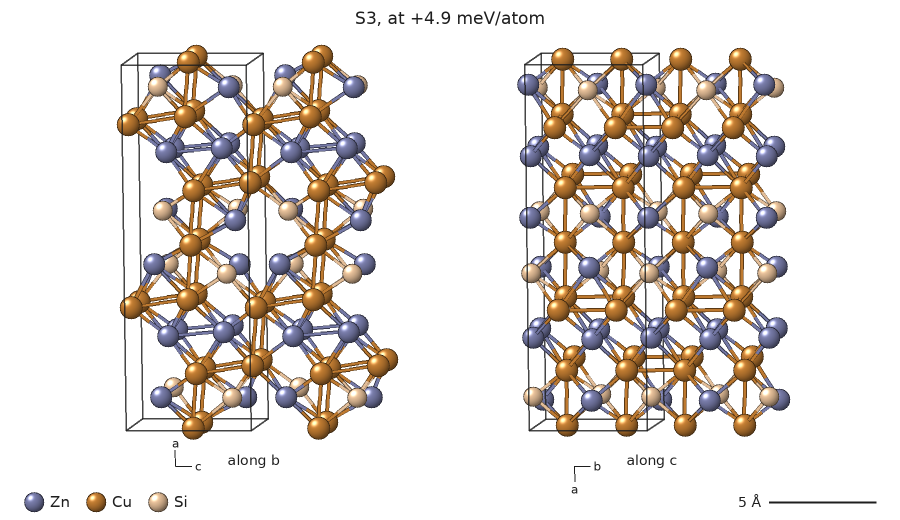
S3, at +4.9 meV/atom, seen along b (left) and along c (right), with its conventional cell outlined.

S4, with 44 atoms in the cell that was calculated:
C2; a 17.180, b 11.510, c 5.792, α 90.0, β 90.0, γ 90.0
Zn 4c 0.938 0.745 0.183
Zn 4c 0.421 0.485 0.774
Zn 4c 0.064 0.284 0.750
Zn 4c 0.062 0.484 0.213
Zn 4c 0.750 0.747 0.734
Zn 4c 0.256 0.507 0.264
Zn 4c 0.258 0.504 0.738
Zn 4c 0.747 0.739 0.264
Si 4c 0.082 0.501 0.760
Si 4c 0.083 0.258 0.249
Si 4c 0.915 0.747 0.756
Si 4c 0.420 0.493 0.239
Cu 2b 0.000 0.623 0.500
Cu 2b 0.000 0.865 0.500
Cu 4c 0.344 0.363 0.481
Cu 4c 0.848 0.619 0.502
Cu 4c 0.647 0.631 0.514
Cu 4c 0.161 0.384 0.496
Cu 4c 0.171 0.378 0.003
Cu 4c 0.655 0.636 0.986
Cu 4c 0.836 0.618 0.996
Cu 4c 0.330 0.366 0.014
Cu 2b 0.000 0.123 0.500
Cu 2a 0.000 0.130 0.000
Zn has 8 to 12 neighbours at 2.48–2.96 Å (uncounted ones from 2.82); Cu has 11 to 14 neighbours at 2.37–3.13 Å (uncounted ones from 3.06); Si has 8 or 9 neighbours at 2.37–2.75 Å (uncounted ones from 2.74).
Volume 13.01 Å³/atom. Energy +6.0 meV/atom.

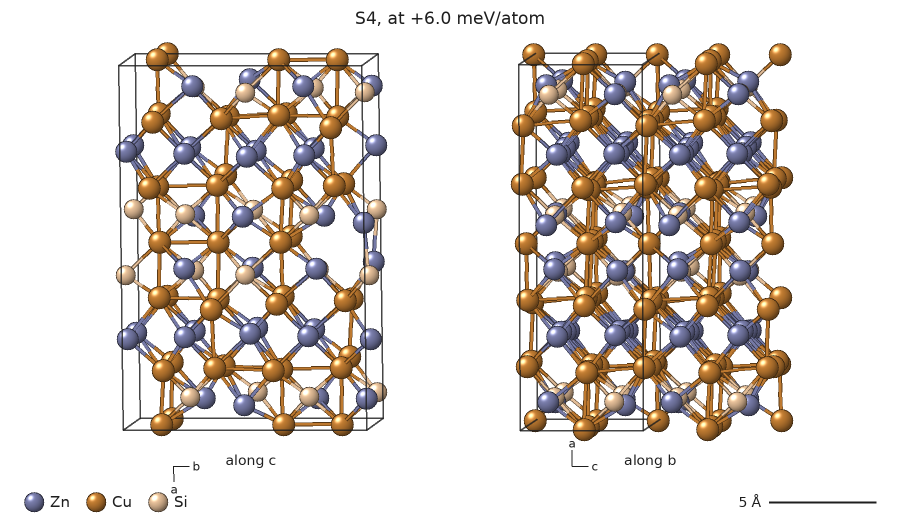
S4, at +6.0 meV/atom, seen along c (left) and along b (right), with its conventional cell outlined.

S5, with 44 atoms in the cell that was calculated:
Cm; a 11.946, b 11.079, c 10.432, α 90.0, β 124.5, γ 90.0
Zn 2a 0.786 0.000 0.330
Zn 4b 0.649 0.251 0.015
Zn 2a 0.848 0.500 0.984
Zn 4b 0.854 0.748 0.985
Zn 4b 0.721 0.749 0.648
Zn 2a 0.899 0.000 0.621
Zn 2a 0.598 0.500 0.378
Zn 4b 0.280 0.746 0.350
Zn 2a 0.358 0.500 0.988
Zn 2a 0.144 0.000 0.010
Zn 2a 0.887 0.500 0.610
Zn 2a 0.604 0.000 0.382
Si 4b 0.562 0.751 0.346
Si 4b 0.437 0.752 0.651
Si 2a 0.714 0.500 0.676
Si 2a 0.653 0.000 0.022
Si 2a 0.783 0.500 0.323
Si 2a 0.715 0.000 0.674
Cu 4b 0.135 0.381 0.802
Cu 4b 0.502 0.625 0.501
Cu 4b 0.866 0.124 0.198
Cu 4b 0.571 0.626 0.158
Cu 4b 0.935 0.380 0.845
Cu 4b 0.930 0.127 0.841
Cu 4b 0.633 0.625 0.796
Cu 4b 0.568 0.879 0.154
Cu 4b 0.365 0.877 0.202
Cu 4b 0.500 0.877 0.501
Zn has 8 to 12 neighbours at 2.49–2.92 Å (uncounted ones from 2.81); Cu has 12 neighbours at 2.39–2.83 Å; Si has 8 to 12 neighbours at 2.39–2.79 Å (uncounted ones from 2.78).
Volume 12.93 Å³/atom. Energy +6.1 meV/atom.

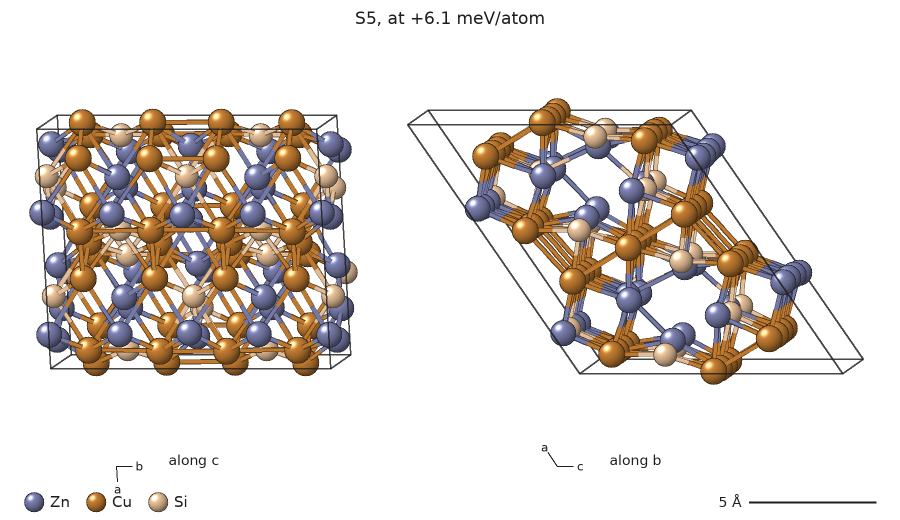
S5, at +6.1 meV/atom, seen along c (left) and along b (right), with its conventional cell outlined.

S6, with 44 atoms in the cell that was calculated:
P-42c; a 5.776, b 5.776, c 17.158, α 90.0, β 90.0, γ 90.0
Zn 8n 0.744 0.307 0.815
Zn 8n 0.762 0.765 0.000
Si 8n 0.742 0.254 0.167
Cu 4k 0.000 0.000 0.600
Cu 2d 0.500 0.000 0.750
Cu 4m 0.500 0.000 0.906
Cu 4l 0.500 0.500 0.920
Cu 4m 0.500 0.000 0.087
Cu 2a 0.000 0.000 0.250
Zn has 8 or 10 neighbours at 2.50–2.74 Å; Cu has 12 to 14 neighbours at 2.38–3.11 Å; Si has 8 neighbours at 2.38–2.55 Å.
Volume 13.01 Å³/atom. Energy +6.5 meV/atom.

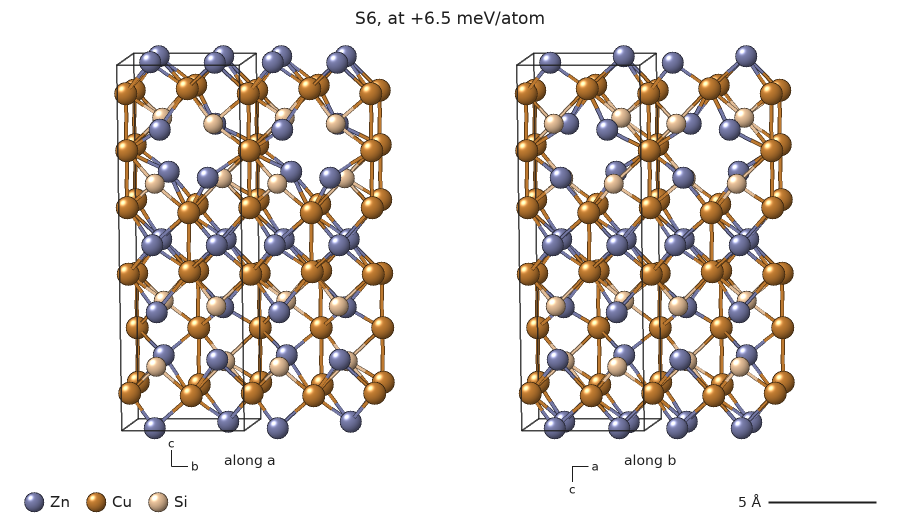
S6, at +6.5 meV/atom, seen along a (left) and along b (right), with its conventional cell outlined.

S7, with 44 atoms in the cell that was calculated:
P1; a 5.552, b 8.619, c 11.904, α 90.4, β 90.1, γ 90.0
Zn 0.063 0.118 0.657
Zn 0.563 0.151 0.849
Zn 0.066 0.886 0.829
Zn 0.562 0.854 0.638
Zn 0.564 0.489 0.881
Zn 0.063 0.513 0.604
Zn 0.064 0.489 0.881
Zn 0.563 0.512 0.603
Zn 0.302 0.347 0.228
Zn 0.564 0.148 0.347
Zn 0.063 0.884 0.327
Zn 0.564 0.848 0.136
Zn 0.564 0.489 0.384
Zn 0.058 0.521 0.098
Zn 0.058 0.489 0.386
Zn 0.568 0.519 0.099
Si 0.563 0.852 0.853
Si 0.063 0.826 0.620
Si 0.065 0.178 0.867
Si 0.562 0.154 0.632
Si 0.563 0.847 0.353
Si 0.064 0.830 0.119
Si 0.058 0.172 0.365
Si 0.572 0.147 0.131
Cu 0.309 0.004 0.996
Cu 0.820 0.003 0.992
Cu 0.310 0.298 0.010
Cu 0.820 0.298 0.009
Cu 0.814 0.705 0.479
Cu 0.309 0.704 0.478
Cu 0.311 0.660 0.751
Cu 0.815 0.661 0.750
Cu 0.816 0.342 0.734
Cu 0.311 0.342 0.734
Cu 0.310 0.001 0.492
Cu 0.815 0.000 0.493
Cu 0.308 0.297 0.506
Cu 0.815 0.297 0.506
Cu 0.819 0.708 0.974
Cu 0.309 0.707 0.976
Cu 0.308 0.658 0.251
Cu 0.817 0.658 0.252
Cu 0.815 0.343 0.233
Cu 0.055 0.108 0.165
Zn has 9 to 12 neighbours at 2.52–2.93 Å (uncounted ones from 2.81); Cu has 10 or 12 neighbours at 2.38–2.86 Å (uncounted ones from 2.92); Si has 8 to 10 neighbours at 2.38–2.78 Å (uncounted ones from 2.78).
Volume 12.95 Å³/atom. Energy +6.5 meV/atom.

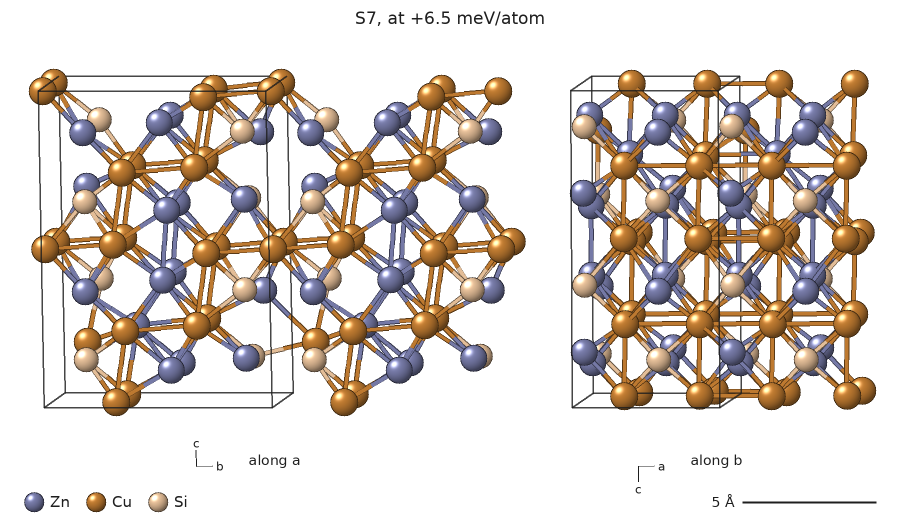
S7, at +6.5 meV/atom, seen along a (left) and along b (right), with its conventional cell outlined.

S8, with 44 atoms in the cell that was calculated:
P1; a 5.552, b 5.948, c 17.248, α 89.7, β 90.0, γ 89.9
Zn 0.750 0.687 0.813
Zn 0.250 0.303 0.830
Zn 0.249 0.722 0.179
Zn 0.749 0.339 0.194
Zn 0.249 0.793 0.009
Zn 0.749 0.234 0.997
Zn 0.749 0.794 0.009
Zn 0.249 0.235 0.997
Zn 0.248 0.305 0.327
Zn 0.750 0.685 0.311
Zn 0.987 0.054 0.605
Zn 0.248 0.723 0.680
Zn 0.744 0.236 0.495
Zn 0.249 0.790 0.510
Zn 0.252 0.236 0.496
Zn 0.745 0.789 0.509
Si 0.749 0.759 0.166
Si 0.249 0.291 0.177
Si 0.750 0.270 0.839
Si 0.249 0.738 0.830
Si 0.260 0.300 0.681
Si 0.745 0.749 0.668
Si 0.248 0.736 0.329
Si 0.749 0.267 0.340
Cu 0.505 0.015 0.753
Cu 0.744 0.356 0.701
Cu 0.996 0.530 0.924
Cu 0.503 0.530 0.924
Cu 0.996 0.041 0.105
Cu 0.502 0.041 0.105
Cu 0.502 0.498 0.082
Cu 0.997 0.498 0.082
Cu 0.504 0.986 0.902
Cu 0.995 0.987 0.902
Cu 0.997 0.013 0.253
Cu 0.501 0.013 0.253
Cu 0.502 0.984 0.401
Cu 0.995 0.984 0.402
Cu 0.502 0.493 0.584
Cu 0.995 0.493 0.585
Cu 0.995 0.018 0.753
Cu 0.502 0.041 0.605
Cu 0.996 0.530 0.424
Cu 0.500 0.531 0.422
Zn has 9 to 12 neighbours at 2.49–2.94 Å (uncounted ones from 2.80); Cu has 10 or 12 neighbours at 2.39–2.86 Å (uncounted ones from 2.90); Si has 8 to 10 neighbours at 2.39–2.90 Å (uncounted ones from 2.77).
Volume 12.94 Å³/atom. Energy +6.9 meV/atom.

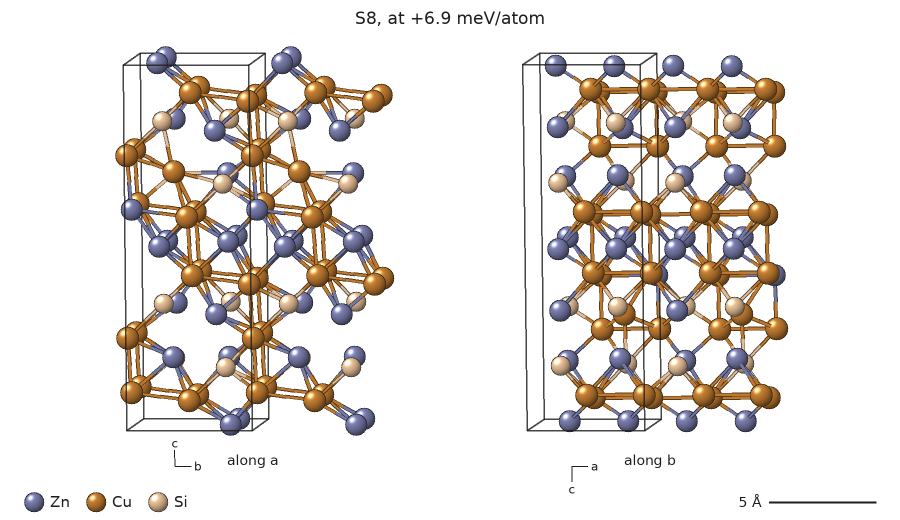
S8, at +6.9 meV/atom, seen along a (left) and along b (right), with its conventional cell outlined.

S9, with 44 atoms in the cell that was calculated:
P1; a 5.958, b 8.609, c 11.122, α 90.0, β 89.9, γ 89.8
Zn 0.705 0.851 0.750
Zn 0.325 0.881 0.999
Zn 0.287 0.150 0.751
Zn 0.665 0.107 0.998
Zn 0.218 0.485 0.750
Zn 0.205 0.489 0.998
Zn 0.777 0.511 0.754
Zn 0.711 0.847 0.251
Zn 0.327 0.882 0.502
Zn 0.289 0.150 0.248
Zn 0.672 0.117 0.501
Zn 0.218 0.488 0.252
Zn 0.779 0.510 0.501
Zn 0.219 0.486 0.501
Zn 0.785 0.519 0.251
Zn 0.528 0.354 0.117
Si 0.246 0.172 0.999
Si 0.719 0.153 0.750
Si 0.277 0.847 0.750
Si 0.746 0.816 0.000
Si 0.252 0.174 0.500
Si 0.720 0.146 0.252
Si 0.279 0.847 0.251
Si 0.745 0.824 0.501
Cu 0.785 0.525 0.998
Cu 0.998 0.999 0.625
Cu 0.996 0.999 0.875
Cu 0.028 0.704 0.873
Cu 0.026 0.701 0.624
Cu 0.970 0.296 0.624
Cu 0.961 0.296 0.880
Cu 0.515 0.341 0.880
Cu 0.515 0.341 0.625
Cu 0.484 0.656 0.624
Cu 0.478 0.656 0.876
Cu 0.996 0.000 0.123
Cu 0.001 0.999 0.378
Cu 0.032 0.704 0.380
Cu 0.033 0.704 0.125
Cu 0.963 0.297 0.123
Cu 0.970 0.296 0.375
Cu 0.517 0.341 0.375
Cu 0.478 0.658 0.123
Cu 0.483 0.658 0.378
Zn has 9 to 12 neighbours at 2.50–2.94 Å (uncounted ones from 2.80); Cu has 12 neighbours at 2.37–2.88 Å; Si has 8 or 9 neighbours at 2.37–2.74 Å (uncounted ones from 2.77).
Volume 12.96 Å³/atom. Energy +7.6 meV/atom.

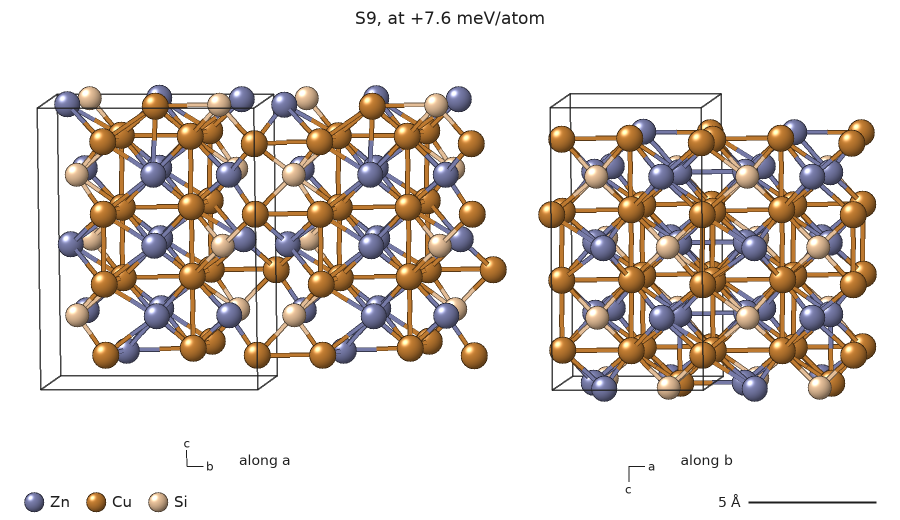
S9, at +7.6 meV/atom, seen along a (left) and along b (right), with its conventional cell outlined.

S10, with 44 atoms in the cell that was calculated:
P1; a 8.132, b 8.141, c 10.256, α 111.9, β 111.4, γ 94.0
Zn 0.222 0.439 0.652
Zn 0.357 0.534 0.380
Zn 0.781 0.574 0.349
Zn 0.597 0.887 0.981
Zn 0.646 0.371 0.010
Zn 0.898 0.613 0.009
Zn 0.356 0.637 0.984
Zn 0.646 0.476 0.614
Zn 0.721 0.934 0.646
Zn 0.861 0.030 0.388
Zn 0.284 0.078 0.350
Zn 0.107 0.388 0.985
Zn 0.152 0.869 0.007
Zn 0.399 0.123 0.011
Zn 0.852 0.141 0.978
Zn 0.939 0.963 0.147
Si 0.039 0.793 0.329
Si 0.071 0.296 0.353
Si 0.941 0.724 0.649
Si 0.466 0.716 0.672
Si 0.539 0.295 0.322
Si 0.563 0.789 0.346
Si 0.433 0.218 0.650
Si 0.970 0.214 0.674
Cu 0.137 0.982 0.607
Cu 0.240 0.717 0.201
Cu 0.129 0.635 0.500
Cu 0.262 0.799 0.792
Cu 0.059 0.043 0.838
Cu 0.446 0.467 0.156
Cu 0.198 0.218 0.156
Cu 0.994 0.467 0.201
Cu 0.304 0.289 0.839
Cu 0.504 0.040 0.793
Cu 0.374 0.880 0.498
Cu 0.746 0.212 0.201
Cu 0.628 0.131 0.498
Cu 0.760 0.294 0.790
Cu 0.559 0.542 0.839
Cu 0.700 0.720 0.157
Cu 0.496 0.969 0.202
Cu 0.805 0.789 0.838
Cu 0.007 0.540 0.793
Cu 0.876 0.378 0.498
Zn has 9 to 12 neighbours at 2.51–2.95 Å (uncounted ones from 2.84); Cu has 11 or 12 neighbours at 2.38–2.85 Å; Si has 8 to 10 neighbours at 2.38–2.80 Å (uncounted ones from 2.78).
Volume 12.95 Å³/atom. Energy +7.9 meV/atom.

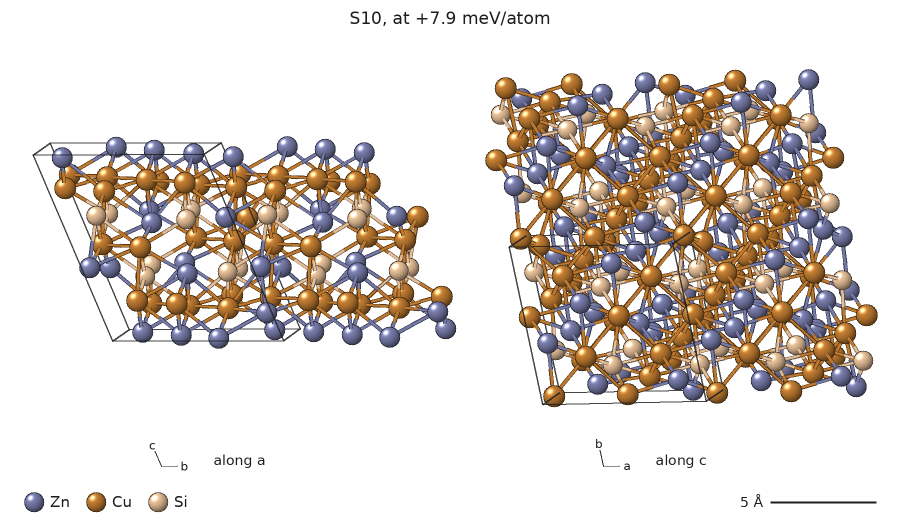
S10, at +7.9 meV/atom, seen along a (left) and along c (right), with its conventional cell outlined.

S11, with 44 atoms in the cell that was calculated:
P1; a 5.952, b 10.254, c 10.258, α 65.5, β 89.8, γ 89.7
Zn 0.178 0.546 0.058
Zn 0.804 0.319 0.324
Zn 0.224 0.171 0.174
Zn 0.729 0.736 0.247
Zn 0.299 0.008 0.006
Zn 0.294 0.250 0.755
Zn 0.734 0.487 0.494
Zn 0.036 0.792 0.052
Zn 0.189 0.054 0.558
Zn 0.805 0.817 0.824
Zn 0.844 0.936 0.442
Zn 0.227 0.667 0.674
Zn 0.733 0.238 0.743
Zn 0.292 0.500 0.507
Zn 0.300 0.750 0.263
Zn 0.731 0.992 0.993
Si 0.253 0.406 0.911
Si 0.794 0.173 0.169
Si 0.236 0.320 0.325
Si 0.764 0.577 0.086
Si 0.262 0.907 0.413
Si 0.794 0.663 0.679
Si 0.238 0.819 0.821
Si 0.768 0.082 0.587
Cu 0.853 0.441 0.944
Cu 0.543 0.467 0.731
Cu 0.514 0.371 0.122
Cu 0.482 0.520 0.270
Cu 0.031 0.542 0.293
Cu 0.995 0.445 0.707
Cu 0.994 0.202 0.951
Cu 0.546 0.229 0.971
Cu 0.481 0.766 0.025
Cu 0.513 0.615 0.878
Cu 0.548 0.970 0.229
Cu 0.518 0.870 0.623
Cu 0.485 0.017 0.773
Cu 0.031 0.040 0.795
Cu 0.997 0.948 0.206
Cu 0.995 0.700 0.454
Cu 0.547 0.722 0.478
Cu 0.030 0.289 0.546
Cu 0.485 0.266 0.524
Cu 0.516 0.119 0.374
Zn has 9 to 12 neighbours at 2.51–2.95 Å (uncounted ones from 2.80); Cu has 11 or 12 neighbours at 2.38–2.87 Å; Si has 8 or 9 neighbours at 2.38–2.79 Å (uncounted ones from 2.77).
Volume 12.95 Å³/atom. Energy +8.0 meV/atom.

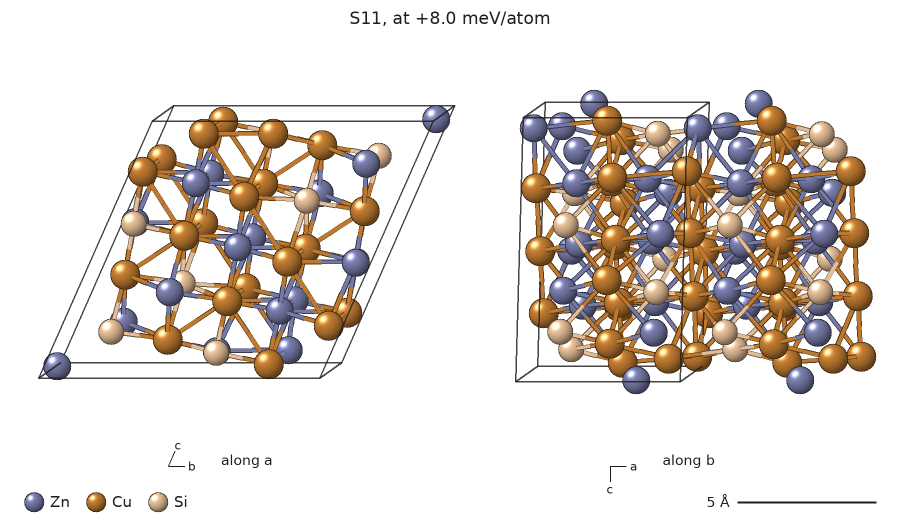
S11, at +8.0 meV/atom, seen along a (left) and along b (right), with its conventional cell outlined.

S12, with 44 atoms in the cell that was calculated:
P1; a 8.131, b 8.141, c 10.253, α 111.8, β 111.4, γ 94.1
Zn 0.529 0.819 0.849
Zn 0.970 0.683 0.152
Zn 0.606 0.276 0.886
Zn 0.896 0.224 0.117
Zn 0.105 0.883 0.487
Zn 0.147 0.368 0.512
Zn 0.854 0.633 0.486
Zn 0.394 0.618 0.512
Zn 0.032 0.320 0.849
Zn 0.687 0.210 0.648
Zn 0.470 0.179 0.147
Zn 0.390 0.722 0.111
Zn 0.600 0.388 0.480
Zn 0.646 0.860 0.510
Zn 0.344 0.132 0.481
Zn 0.901 0.115 0.510
Si 0.715 0.461 0.175
Si 0.185 0.465 0.150
Si 0.309 0.030 0.846
Si 0.284 0.542 0.823
Si 0.213 0.958 0.169
Si 0.687 0.965 0.149
Si 0.824 0.544 0.854
Si 0.785 0.036 0.825
Cu 0.375 0.376 0.998
Cu 0.123 0.120 0.997
Cu 0.988 0.958 0.702
Cu 0.245 0.215 0.704
Cu 0.507 0.540 0.292
Cu 0.255 0.286 0.293
Cu 0.053 0.536 0.341
Cu 0.307 0.789 0.340
Cu 0.447 0.966 0.658
Cu 0.192 0.712 0.659
Cu 0.624 0.622 0.998
Cu 0.494 0.459 0.703
Cu 0.746 0.712 0.702
Cu 0.878 0.877 0.999
Cu 0.009 0.040 0.294
Cu 0.755 0.787 0.295
Cu 0.552 0.035 0.340
Cu 0.805 0.288 0.340
Cu 0.116 0.774 0.890
Cu 0.946 0.465 0.657
Zn has 9 to 12 neighbours at 2.51–2.92 Å (uncounted ones from 2.81); Cu has 11 or 12 neighbours at 2.38–2.84 Å; Si has 8 to 11 neighbours at 2.38–2.79 Å (uncounted ones from 2.77).
Volume 12.95 Å³/atom. Energy +8.0 meV/atom.

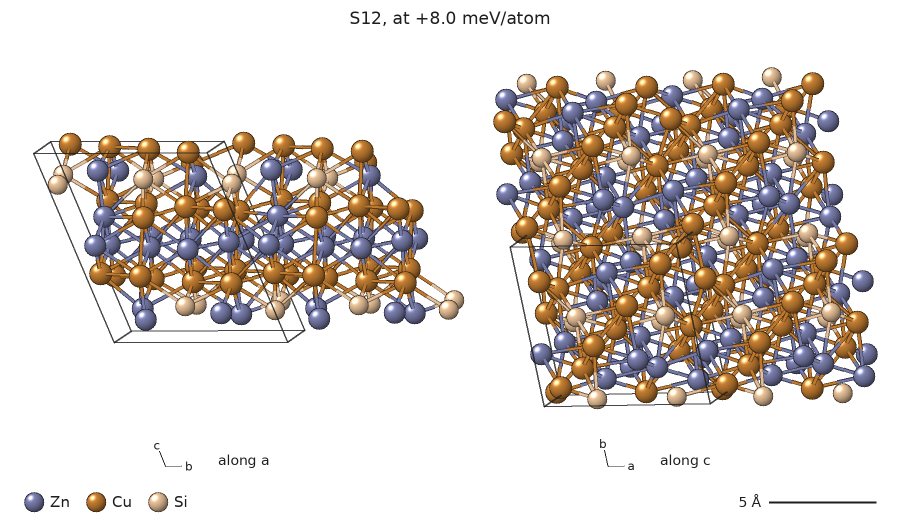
S12, at +8.0 meV/atom, seen along a (left) and along c (right), with its conventional cell outlined.

S13, with 44 atoms in the cell that was calculated:
P1; a 5.957, b 10.251, c 10.253, α 65.5, β 89.7, γ 89.7
Zn 0.826 0.945 0.440
Zn 0.210 0.677 0.676
Zn 0.024 0.301 0.550
Zn 0.789 0.826 0.827
Zn 0.282 0.759 0.255
Zn 0.721 0.995 0.993
Zn 0.715 0.244 0.746
Zn 0.287 0.516 0.505
Zn 0.834 0.446 0.943
Zn 0.168 0.055 0.559
Zn 0.212 0.177 0.173
Zn 0.790 0.328 0.322
Zn 0.286 0.258 0.762
Zn 0.718 0.499 0.492
Zn 0.721 0.746 0.243
Zn 0.280 0.007 0.007
Si 0.748 0.087 0.588
Si 0.220 0.823 0.831
Si 0.779 0.676 0.675
Si 0.246 0.914 0.411
Si 0.761 0.590 0.087
Si 0.222 0.333 0.314
Si 0.780 0.177 0.174
Si 0.247 0.417 0.914
Cu 0.472 0.528 0.270
Cu 0.499 0.876 0.626
Cu 0.534 0.734 0.474
Cu 0.983 0.709 0.452
Cu 0.020 0.550 0.294
Cu 0.018 0.049 0.794
Cu 0.465 0.026 0.771
Cu 0.983 0.955 0.205
Cu 0.531 0.978 0.228
Cu 0.464 0.275 0.523
Cu 0.472 0.771 0.027
Cu 0.496 0.128 0.376
Cu 0.531 0.231 0.977
Cu 0.982 0.208 0.952
Cu 0.019 0.795 0.048
Cu 0.161 0.557 0.054
Cu 0.502 0.383 0.120
Cu 0.983 0.454 0.706
Cu 0.533 0.477 0.730
Cu 0.500 0.625 0.878
Zn has 9 to 12 neighbours at 2.51–2.92 Å (uncounted ones from 2.82); Cu has 11 or 12 neighbours at 2.38–2.84 Å; Si has 8 to 11 neighbours at 2.38–2.78 Å (uncounted ones from 2.79).
Volume 12.95 Å³/atom. Energy +8.0 meV/atom.

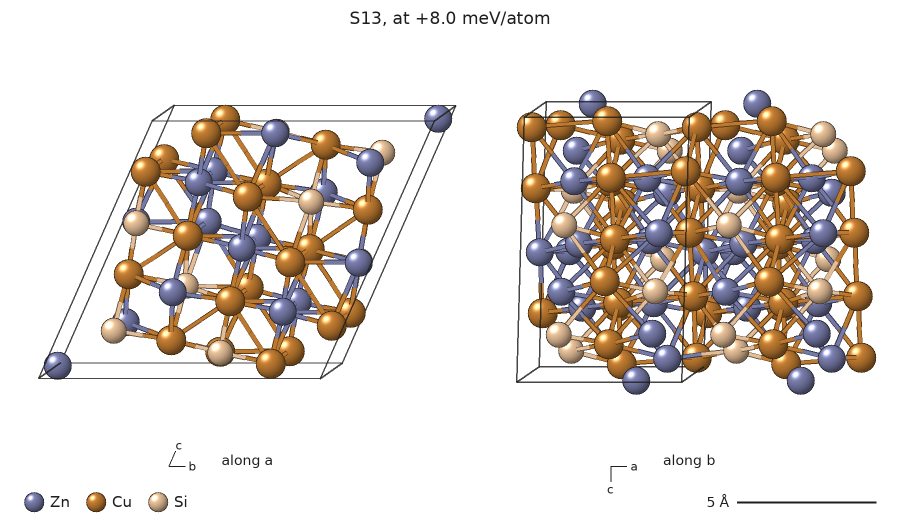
S13, at +8.0 meV/atom, seen along a (left) and along b (right), with its conventional cell outlined.

S14, with 44 atoms in the cell that was calculated:
P1; a 5.815, b 10.321, c 10.333, α 67.4, β 89.9, γ 89.8
Zn 0.193 0.185 0.681
Zn 0.769 0.932 0.908
Zn 0.747 0.782 0.353
Zn 0.203 0.578 0.537
Zn 0.735 0.001 0.496
Zn 0.734 0.752 0.762
Zn 0.265 0.016 0.482
Zn 0.231 0.937 0.914
Zn 0.249 0.656 0.212
Zn 0.791 0.459 0.422
Zn 0.822 0.321 0.803
Zn 0.232 0.092 0.067
Zn 0.738 0.512 0.990
Zn 0.264 0.241 0.244
Zn 0.736 0.237 0.248
Zn 0.269 0.498 0.003
Si 0.267 0.753 0.770
Si 0.758 0.583 0.587
Si 0.250 0.825 0.339
Si 0.761 0.165 0.664
Si 0.764 0.088 0.072
Si 0.244 0.333 0.830
Si 0.752 0.662 0.173
Si 0.242 0.416 0.417
Cu 0.499 0.380 0.622
Cu 0.510 0.139 0.863
Cu 0.484 0.976 0.706
Cu 0.513 0.232 0.466
Cu 0.516 0.017 0.279
Cu 0.480 0.776 0.551
Cu 0.017 0.791 0.555
Cu 0.987 0.020 0.292
Cu 0.990 0.222 0.452
Cu 0.013 0.957 0.697
Cu 0.506 0.876 0.125
Cu 0.991 0.870 0.135
Cu 0.512 0.457 0.224
Cu 0.487 0.718 0.981
Cu 0.480 0.538 0.769
Cu 0.522 0.293 0.015
Cu 0.989 0.303 0.033
Cu 0.020 0.552 0.780
Cu 0.014 0.709 0.976
Cu 0.993 0.452 0.207
Zn has 8 to 12 neighbours at 2.44–2.90 Å (uncounted ones from 2.75); Cu has 11 to 14 neighbours at 2.37–3.15 Å (uncounted ones from 3.08); Si has 8 or 9 neighbours at 2.37–2.75 Å (uncounted ones from 2.79).
Volume 13.01 Å³/atom. Energy +8.0 meV/atom.

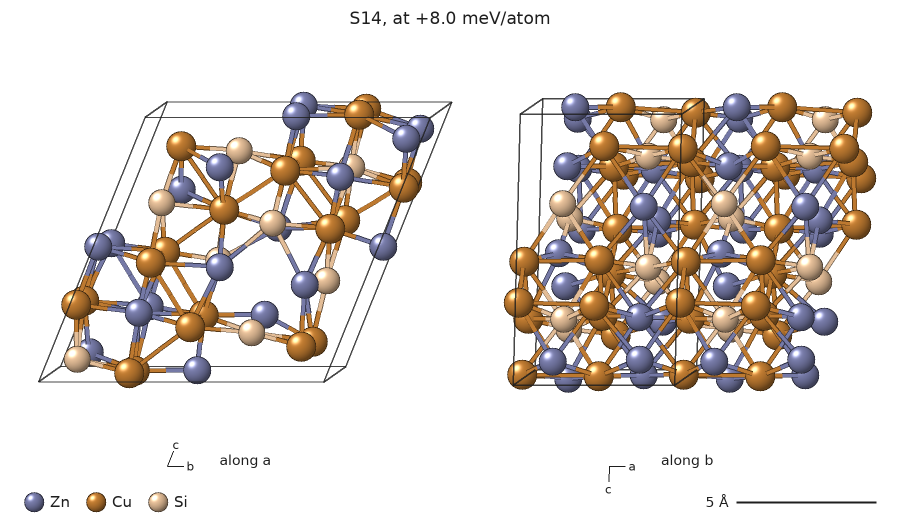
S14, at +8.0 meV/atom, seen along a (left) and along b (right), with its conventional cell outlined.

S15, with 44 atoms in the cell that was calculated:
P1; a 5.962, b 8.616, c 11.076, α 90.0, β 90.0, γ 90.1
Zn 0.831 0.620 0.256
Zn 0.174 0.389 0.256
Zn 0.788 0.352 0.006
Zn 0.284 0.993 0.254
Zn 0.726 0.017 0.007
Zn 0.722 0.018 0.254
Zn 0.279 0.980 0.008
Zn 0.828 0.626 0.754
Zn 0.210 0.651 0.504
Zn 0.169 0.395 0.753
Zn 0.794 0.359 0.504
Zn 0.281 0.990 0.753
Zn 0.724 0.015 0.504
Zn 0.727 0.014 0.753
Zn 0.282 0.994 0.504
Zn 0.461 0.204 0.881
Si 0.754 0.329 0.253
Si 0.209 0.373 0.008
Si 0.796 0.654 0.005
Si 0.249 0.680 0.248
Si 0.758 0.333 0.754
Si 0.226 0.352 0.505
Si 0.778 0.659 0.504
Si 0.249 0.682 0.761
Cu 0.211 0.658 0.005
Cu 0.476 0.208 0.378
Cu 0.505 0.507 0.129
Cu 0.540 0.800 0.131
Cu 0.982 0.846 0.134
Cu 0.017 0.163 0.378
Cu 0.025 0.165 0.129
Cu 0.465 0.210 0.128
Cu 0.988 0.846 0.378
Cu 0.527 0.802 0.377
Cu 0.501 0.505 0.377
Cu 0.501 0.505 0.632
Cu 0.526 0.801 0.631
Cu 0.990 0.845 0.629
Cu 0.024 0.166 0.880
Cu 0.018 0.164 0.631
Cu 0.476 0.207 0.632
Cu 0.984 0.848 0.879
Cu 0.539 0.801 0.880
Cu 0.505 0.506 0.881
Zn has 8 to 12 neighbours at 2.51–2.91 Å (uncounted ones from 2.79); Cu has 11 or 12 neighbours at 2.39–2.82 Å; Si has 8 to 10 neighbours at 2.39–2.76 Å (uncounted ones from 2.79).
Volume 12.93 Å³/atom. Energy +8.1 meV/atom.

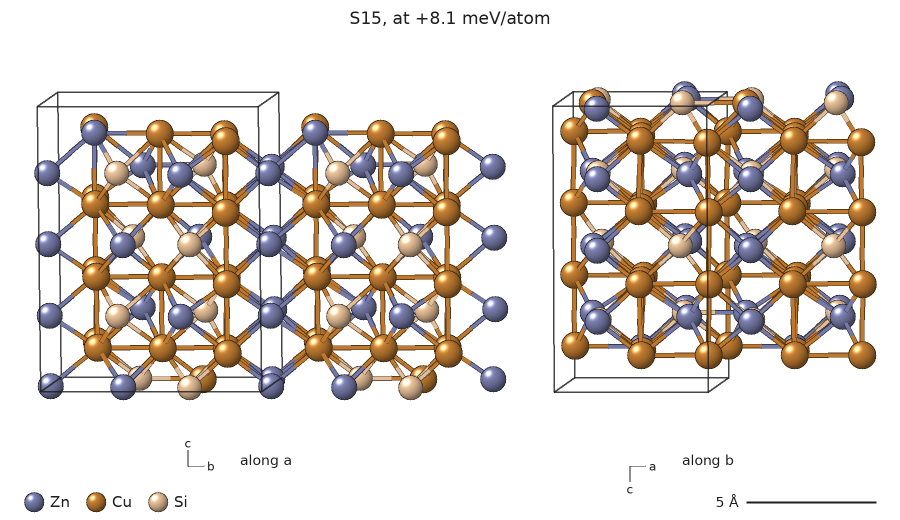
S15, at +8.1 meV/atom, seen along a (left) and along b (right), with its conventional cell outlined.

S16, with 44 atoms in the cell that was calculated:
P1; a 8.132, b 8.139, c 10.254, α 111.8, β 111.4, γ 94.1
Zn 0.219 0.429 0.646
Zn 0.859 0.027 0.384
Zn 0.279 0.069 0.349
Zn 0.606 0.881 0.986
Zn 0.649 0.363 0.007
Zn 0.895 0.618 0.011
Zn 0.348 0.636 0.977
Zn 0.645 0.472 0.615
Zn 0.720 0.933 0.652
Zn 0.356 0.526 0.384
Zn 0.782 0.571 0.350
Zn 0.092 0.383 0.979
Zn 0.144 0.866 0.010
Zn 0.397 0.107 0.010
Zn 0.855 0.131 0.984
Zn 0.435 0.457 0.145
Si 0.536 0.284 0.324
Si 0.567 0.788 0.353
Si 0.939 0.720 0.649
Si 0.465 0.710 0.674
Si 0.038 0.792 0.326
Si 0.063 0.285 0.346
Si 0.431 0.210 0.649
Si 0.967 0.208 0.672
Cu 0.132 0.974 0.605
Cu 0.740 0.209 0.201
Cu 0.626 0.126 0.499
Cu 0.259 0.792 0.791
Cu 0.059 0.039 0.839
Cu 0.945 0.962 0.158
Cu 0.695 0.712 0.157
Cu 0.494 0.959 0.202
Cu 0.301 0.282 0.839
Cu 0.503 0.034 0.794
Cu 0.874 0.374 0.497
Cu 0.242 0.708 0.201
Cu 0.126 0.629 0.498
Cu 0.757 0.290 0.791
Cu 0.554 0.535 0.838
Cu 0.197 0.215 0.155
Cu 0.993 0.465 0.201
Cu 0.803 0.785 0.838
Cu 0.003 0.536 0.791
Cu 0.371 0.872 0.499
Zn has 9 to 12 neighbours at 2.51–2.89 Å (uncounted ones from 2.80); Cu has 11 or 12 neighbours at 2.37–2.84 Å; Si has 8 to 11 neighbours at 2.37–2.78 Å (uncounted ones from 2.78).
Volume 12.95 Å³/atom. Energy +8.2 meV/atom.

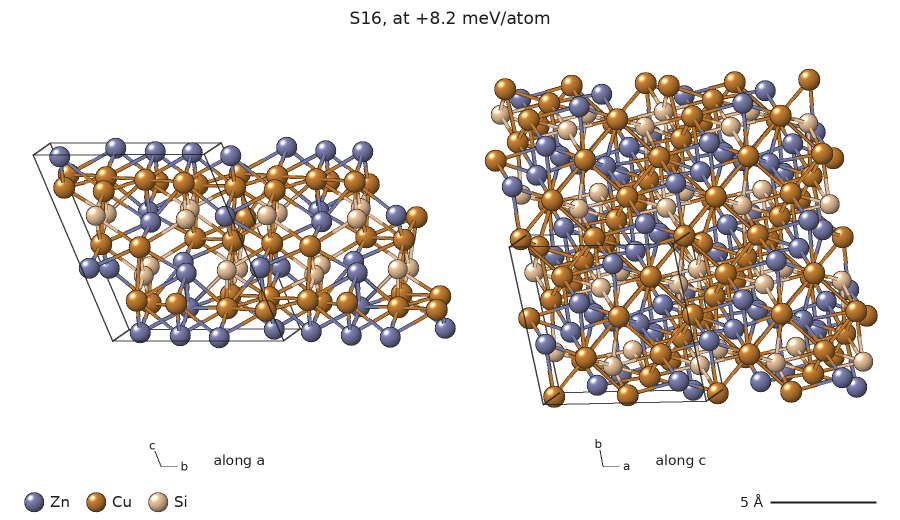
S16, at +8.2 meV/atom, seen along a (left) and along c (right), with its conventional cell outlined.

S17, with 44 atoms in the cell that was calculated:
P1; a 5.963, b 10.242, c 10.244, α 65.5, β 89.9, γ 89.8
Zn 0.779 0.083 0.569
Zn 0.164 0.315 0.302
Zn 0.823 0.198 0.186
Zn 0.279 0.270 0.750
Zn 0.708 0.998 0.991
Zn 0.713 0.749 0.237
Zn 0.274 0.513 0.499
Zn 0.017 0.056 0.795
Zn 0.780 0.580 0.069
Zn 0.160 0.810 0.801
Zn 0.203 0.432 0.919
Zn 0.820 0.698 0.684
Zn 0.272 0.764 0.253
Zn 0.712 0.500 0.487
Zn 0.709 0.253 0.737
Zn 0.279 0.011 0.007
Si 0.786 0.931 0.419
Si 0.240 0.162 0.163
Si 0.744 0.343 0.333
Si 0.209 0.077 0.560
Si 0.770 0.430 0.918
Si 0.239 0.674 0.648
Si 0.739 0.842 0.832
Si 0.211 0.580 0.069
Cu 0.200 0.931 0.418
Cu 0.528 0.734 0.470
Cu 0.497 0.130 0.368
Cu 0.457 0.278 0.517
Cu 0.012 0.302 0.540
Cu 0.975 0.709 0.448
Cu 0.975 0.961 0.197
Cu 0.528 0.982 0.224
Cu 0.454 0.029 0.767
Cu 0.494 0.882 0.617
Cu 0.523 0.230 0.975
Cu 0.491 0.632 0.867
Cu 0.458 0.781 0.015
Cu 0.010 0.803 0.038
Cu 0.977 0.209 0.950
Cu 0.976 0.463 0.696
Cu 0.524 0.490 0.717
Cu 0.010 0.551 0.291
Cu 0.461 0.528 0.268
Cu 0.491 0.378 0.121
Zn has 9 to 12 neighbours at 2.53–2.94 Å (uncounted ones from 2.81); Cu has 11 or 12 neighbours at 2.40–2.89 Å; Si has 8 to 10 neighbours at 2.40–2.77 Å (uncounted ones from 2.78).
Volume 12.93 Å³/atom. Energy +8.2 meV/atom.

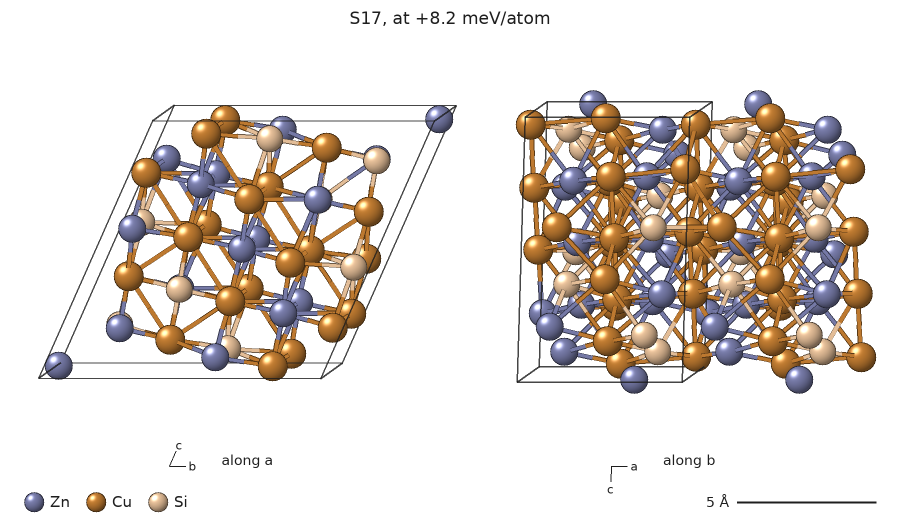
S17, at +8.2 meV/atom, seen along a (left) and along b (right), with its conventional cell outlined.

S18, with 44 atoms in the cell that was calculated:
P1; a 8.132, b 8.137, c 10.258, α 111.5, β 111.8, γ 94.0
Zn 0.976 0.639 0.111
Zn 0.936 0.219 0.152
Zn 0.073 0.781 0.854
Zn 0.386 0.605 0.487
Zn 0.870 0.646 0.519
Zn 0.120 0.900 0.516
Zn 0.135 0.356 0.489
Zn 0.470 0.145 0.116
Zn 0.417 0.721 0.141
Zn 0.028 0.352 0.882
Zn 0.567 0.281 0.845
Zn 0.884 0.109 0.491
Zn 0.367 0.146 0.513
Zn 0.618 0.396 0.511
Zn 0.633 0.856 0.491
Zn 0.790 0.760 0.300
Si 0.293 0.034 0.826
Si 0.289 0.566 0.845
Si 0.716 0.425 0.143
Si 0.215 0.465 0.175
Si 0.790 0.535 0.824
Si 0.781 0.061 0.850
Si 0.211 0.941 0.155
Si 0.704 0.966 0.167
Cu 0.525 0.867 0.890
Cu 0.466 0.496 0.701
Cu 0.376 0.376 0.999
Cu 0.542 0.510 0.296
Cu 0.285 0.804 0.342
Cu 0.218 0.700 0.659
Cu 0.462 0.944 0.660
Cu 0.709 0.740 0.705
Cu 0.039 0.557 0.341
Cu 0.293 0.263 0.299
Cu 0.126 0.126 0.000
Cu 0.965 0.994 0.706
Cu 0.870 0.872 0.000
Cu 0.032 0.008 0.299
Cu 0.787 0.303 0.341
Cu 0.714 0.196 0.659
Cu 0.965 0.446 0.662
Cu 0.210 0.239 0.704
Cu 0.538 0.054 0.340
Cu 0.627 0.629 0.999
Zn has 9 to 12 neighbours at 2.50–2.93 Å (uncounted ones from 2.80); Cu has 11 or 12 neighbours at 2.38–2.87 Å; Si has 8 or 9 neighbours at 2.38–2.78 Å (uncounted ones from 2.77).
Volume 12.94 Å³/atom. Energy +8.2 meV/atom.

S19, with 44 atoms in the cell that was calculated:
P1; a 5.550, b 10.459, c 10.484, α 110.7, β 90.0, γ 90.0
Zn 0.499 0.278 0.895
Zn 0.003 0.562 0.219
Zn 0.502 0.723 0.113
Zn 0.999 0.421 0.778
Zn 0.501 0.366 0.354
Zn 0.999 0.635 0.643
Zn 0.505 0.635 0.643
Zn 0.002 0.366 0.353
Zn 0.248 0.667 0.867
Zn 0.501 0.779 0.395
Zn 0.001 0.072 0.718
Zn 0.501 0.222 0.601
Zn 0.505 0.868 0.852
Zn 0.001 0.129 0.146
Zn 0.501 0.132 0.145
Zn 0.995 0.871 0.852
Si 0.507 0.458 0.784
Si 0.994 0.721 0.080
Si 0.001 0.285 0.938
Si 0.501 0.538 0.215
Si 0.501 0.961 0.285
Si 0.001 0.214 0.558
Si 0.001 0.787 0.428
Si 0.501 0.039 0.711
Cu 0.750 0.502 0.001
Cu 0.747 0.335 0.133
Cu 0.747 0.090 0.929
Cu 0.253 0.910 0.070
Cu 0.747 0.911 0.070
Cu 0.754 0.663 0.867
Cu 0.254 0.087 0.928
Cu 0.256 0.334 0.132
Cu 0.252 0.502 0.000
Cu 0.001 0.929 0.279
Cu 0.254 0.163 0.363
Cu 0.749 0.001 0.498
Cu 0.750 0.838 0.630
Cu 0.750 0.589 0.427
Cu 0.253 0.414 0.571
Cu 0.750 0.413 0.570
Cu 0.749 0.162 0.363
Cu 0.253 0.589 0.429
Cu 0.252 0.838 0.631
Cu 0.252 0.001 0.498
Zn has 8 to 12 neighbours at 2.50–2.93 Å (uncounted ones from 2.80); Cu has 11 or 12 neighbours at 2.38–2.90 Å; Si has 8 to 11 neighbours at 2.38–2.80 Å (uncounted ones from 2.78).
Volume 12.94 Å³/atom. Energy +8.5 meV/atom.

S20, with 44 atoms in the cell that was calculated:
C2; a 11.572, b 17.147, c 5.769, α 90.0, β 90.0, γ 90.0
Zn 4c 0.409 0.687 0.235
Zn 4c 0.620 0.168 0.729
Zn 4c 0.591 0.333 0.320
Zn 4c 0.401 0.815 0.757
Zn 4c 0.639 0.000 0.243
Zn 4c 0.359 0.002 0.245
Zn 4c 0.124 0.993 0.264
Zn 4c 0.878 0.990 0.262
Si 4c 0.382 0.833 0.246
Si 4c 0.624 0.330 0.748
Si 4c 0.377 0.668 0.753
Si 4c 0.619 0.164 0.260
Cu 4c 0.246 0.902 0.006
Cu 4c 0.254 0.749 0.483
Cu 4c 0.767 0.094 0.482
Cu 2b 0.500 0.586 0.500
Cu 2a 0.500 0.409 0.000
Cu 2a 0.500 0.248 0.000
Cu 4c 0.259 0.902 0.506
Cu 2a 0.500 0.578 0.000
Cu 4c 0.762 0.095 0.016
Cu 4c 0.740 0.251 0.016
Cu 2b 0.500 0.075 0.500
Cu 2a 0.500 0.919 0.000
Cu 2b 0.500 0.920 0.500
Cu 2a 0.500 0.082 0.000
Zn has 8 to 11 neighbours at 2.48–2.86 Å (uncounted ones from 2.76); Cu has 11 to 14 neighbours at 2.37–3.11 Å (uncounted ones from 3.11); Si has 8 or 10 neighbours at 2.37–2.81 Å (uncounted ones from 2.76).
Volume 13.01 Å³/atom. Energy +8.5 meV/atom.

S21, with 44 atoms in the cell that was calculated:
P1; a 5.552, b 10.451, c 10.505, α 110.8, β 90.0, γ 90.0
Zn 0.992 0.560 0.221
Zn 0.493 0.716 0.105
Zn 0.993 0.422 0.782
Zn 0.493 0.362 0.356
Zn 0.998 0.625 0.650
Zn 0.489 0.626 0.651
Zn 0.993 0.362 0.356
Zn 0.491 0.771 0.389
Zn 0.994 0.075 0.724
Zn 0.495 0.218 0.609
Zn 0.991 0.927 0.283
Zn 0.488 0.862 0.861
Zn 0.992 0.129 0.147
Zn 0.493 0.129 0.148
Zn 0.995 0.863 0.860
Zn 0.740 0.831 0.639
Si 0.493 0.452 0.790
Si 0.992 0.708 0.066
Si 0.992 0.281 0.942
Si 0.493 0.533 0.216
Si 0.493 0.956 0.287
Si 0.993 0.210 0.563
Si 0.999 0.779 0.432
Si 0.487 0.043 0.721
Cu 0.493 0.272 0.889
Cu 0.247 0.657 0.869
Cu 0.740 0.493 0.002
Cu 0.736 0.331 0.135
Cu 0.738 0.084 0.931
Cu 0.244 0.908 0.076
Cu 0.740 0.907 0.074
Cu 0.739 0.657 0.868
Cu 0.246 0.085 0.932
Cu 0.249 0.331 0.135
Cu 0.246 0.493 0.002
Cu 0.246 0.158 0.368
Cu 0.739 0.994 0.503
Cu 0.740 0.585 0.433
Cu 0.247 0.406 0.573
Cu 0.740 0.408 0.574
Cu 0.738 0.158 0.368
Cu 0.246 0.584 0.433
Cu 0.244 0.834 0.638
Cu 0.248 0.995 0.503
Zn has 9 to 12 neighbours at 2.50–2.94 Å (uncounted ones from 2.80); Cu has 9 or 12 neighbours at 2.38–2.85 Å (uncounted ones from 2.82); Si has 8 to 10 neighbours at 2.38–2.83 Å (uncounted ones from 2.78).
Volume 12.95 Å³/atom. Energy +8.6 meV/atom.

S22, with 44 atoms in the cell that was calculated:
P1; a 5.549, b 5.952, c 17.250, α 90.3, β 90.0, γ 90.1
Zn 0.500 0.217 0.078
Zn 0.500 0.795 0.425
Zn 0.000 0.178 0.441
Zn 0.500 0.724 0.255
Zn 0.000 0.283 0.244
Zn 0.000 0.724 0.256
Zn 0.500 0.281 0.243
Zn 0.500 0.215 0.574
Zn 0.000 0.834 0.557
Zn 0.499 0.795 0.928
Zn 0.004 0.170 0.946
Zn 0.497 0.721 0.756
Zn 0.006 0.291 0.742
Zn 0.005 0.719 0.757
Zn 0.494 0.290 0.741
Zn 0.755 0.026 0.826
Si 0.001 0.758 0.412
Si 0.500 0.226 0.424
Si 0.500 0.782 0.077
Si 0.000 0.243 0.089
Si 0.003 0.754 0.916
Si 0.496 0.228 0.928
Si 0.501 0.785 0.575
Si 0.000 0.252 0.587
Cu 0.997 0.844 0.055
Cu 0.755 0.505 0.001
Cu 0.244 0.507 0.003
Cu 0.241 0.534 0.149
Cu 0.759 0.535 0.148
Cu 0.752 0.476 0.351
Cu 0.248 0.475 0.351
Cu 0.248 0.021 0.329
Cu 0.752 0.021 0.329
Cu 0.754 0.984 0.170
Cu 0.245 0.983 0.170
Cu 0.752 0.504 0.500
Cu 0.248 0.505 0.499
Cu 0.246 0.538 0.646
Cu 0.754 0.537 0.648
Cu 0.754 0.470 0.853
Cu 0.247 0.472 0.853
Cu 0.248 0.022 0.830
Cu 0.754 0.987 0.671
Cu 0.247 0.987 0.670
Zn has 9 to 12 neighbours at 2.51–2.91 Å (uncounted ones from 2.80); Cu has 9 or 12 neighbours at 2.38–2.87 Å (uncounted ones from 2.81); Si has 8 to 10 neighbours at 2.38–2.84 Å (uncounted ones from 2.77).
Volume 12.95 Å³/atom. Energy +8.7 meV/atom.

S23, with 44 atoms in the cell that was calculated:
P1; a 5.551, b 8.628, c 11.898, α 90.3, β 90.1, γ 90.0
Zn 0.485 0.114 0.657
Zn 0.989 0.149 0.847
Zn 0.488 0.881 0.829
Zn 0.990 0.848 0.635
Zn 0.989 0.487 0.377
Zn 0.488 0.514 0.103
Zn 0.489 0.487 0.378
Zn 0.988 0.512 0.104
Zn 0.736 0.353 0.730
Zn 0.988 0.151 0.346
Zn 0.490 0.889 0.324
Zn 0.987 0.854 0.137
Zn 0.991 0.490 0.885
Zn 0.483 0.517 0.596
Zn 0.483 0.491 0.886
Zn 0.995 0.519 0.595
Si 0.989 0.848 0.853
Si 0.489 0.824 0.618
Si 0.485 0.173 0.867
Si 0.993 0.148 0.629
Si 0.988 0.851 0.351
Si 0.489 0.831 0.118
Si 0.489 0.176 0.361
Si 0.987 0.153 0.131
Cu 0.736 0.003 0.992
Cu 0.240 0.003 0.993
Cu 0.735 0.297 0.507
Cu 0.243 0.296 0.506
Cu 0.734 0.706 0.473
Cu 0.245 0.707 0.472
Cu 0.735 0.661 0.249
Cu 0.242 0.661 0.249
Cu 0.243 0.339 0.231
Cu 0.733 0.339 0.231
Cu 0.733 0.001 0.492
Cu 0.245 0.000 0.490
Cu 0.731 0.297 0.007
Cu 0.244 0.297 0.008
Cu 0.735 0.705 0.979
Cu 0.239 0.706 0.980
Cu 0.736 0.658 0.750
Cu 0.241 0.658 0.750
Cu 0.240 0.344 0.732
Cu 0.489 0.108 0.161
Zn has 9 to 12 neighbours at 2.50–2.92 Å (uncounted ones from 2.80); Cu has 9 or 12 neighbours at 2.38–2.84 Å (uncounted ones from 2.81); Si has 8 to 10 neighbours at 2.38–2.83 Å (uncounted ones from 2.77).
Volume 12.95 Å³/atom. Energy +8.7 meV/atom.

S24, with 44 atoms in the cell that was calculated:
Pm; a 5.967, b 11.053, c 8.615, α 90.0, β 90.2, γ 90.0
Zn 1b 0.791 0.500 0.661
Zn 2c 0.170 0.750 0.628
Zn 1b 0.213 0.500 0.362
Zn 2c 0.830 0.755 0.393
Zn 1b 0.280 0.500 0.024
Zn 2c 0.723 0.751 0.999
Zn 1b 0.723 0.500 0.999
Zn 2c 0.284 0.747 0.025
Zn 1a 0.803 0.000 0.376
Zn 1a 0.231 0.000 0.351
Zn 1a 0.775 0.000 0.678
Zn 1a 0.716 0.000 0.999
Si 1b 0.783 0.500 0.361
Si 2c 0.249 0.751 0.337
Si 2c 0.751 0.753 0.688
Si 1b 0.222 0.500 0.663
Si 1a 0.286 0.000 0.027
Si 1a 0.198 0.000 0.646
Cu 2c 0.533 0.374 0.215
Cu 2c 0.503 0.627 0.511
Cu 2c 0.472 0.628 0.808
Cu 2c 0.017 0.628 0.853
Cu 2c 0.986 0.373 0.171
Cu 2c 0.455 0.877 0.809
Cu 2c 0.501 0.126 0.513
Cu 2c 0.026 0.123 0.859
Cu 2c 0.990 0.123 0.165
Cu 2c 0.537 0.873 0.214
Zn has 9 to 12 neighbours at 2.54–2.95 Å (uncounted ones from 2.80); Cu has 12 neighbours at 2.40–2.82 Å; Si has 8 to 12 neighbours at 2.40–2.81 Å (uncounted ones from 2.79).
Volume 12.91 Å³/atom. Energy +8.7 meV/atom.

S25, with 44 atoms in the cell that was calculated:
P1; a 5.957, b 10.248, c 10.248, α 65.7, β 89.8, γ 89.8
Zn 0.189 0.559 0.071
Zn 0.806 0.325 0.335
Zn 0.846 0.443 0.952
Zn 0.227 0.176 0.184
Zn 0.735 0.744 0.255
Zn 0.301 0.007 0.024
Zn 0.310 0.263 0.765
Zn 0.737 0.490 0.508
Zn 0.184 0.059 0.565
Zn 0.807 0.824 0.834
Zn 0.844 0.942 0.454
Zn 0.229 0.672 0.685
Zn 0.295 0.508 0.517
Zn 0.295 0.756 0.267
Zn 0.733 0.997 0.005
Zn 0.037 0.057 0.808
Si 0.264 0.414 0.923
Si 0.795 0.174 0.184
Si 0.236 0.327 0.335
Si 0.769 0.588 0.098
Si 0.263 0.912 0.423
Si 0.796 0.674 0.684
Si 0.238 0.822 0.836
Si 0.763 0.092 0.598
Cu 0.551 0.475 0.740
Cu 0.516 0.377 0.134
Cu 0.488 0.526 0.283
Cu 0.030 0.548 0.306
Cu 0.997 0.449 0.718
Cu 0.998 0.209 0.960
Cu 0.551 0.232 0.982
Cu 0.032 0.797 0.057
Cu 0.487 0.774 0.034
Cu 0.517 0.623 0.888
Cu 0.730 0.241 0.748
Cu 0.549 0.974 0.242
Cu 0.515 0.877 0.635
Cu 0.480 0.024 0.785
Cu 0.998 0.953 0.217
Cu 0.998 0.706 0.463
Cu 0.546 0.728 0.486
Cu 0.036 0.295 0.558
Cu 0.482 0.274 0.533
Cu 0.516 0.125 0.386
Zn has 9 to 12 neighbours at 2.51–2.94 Å (uncounted ones from 2.80); Cu has 12 neighbours at 2.38–2.88 Å; Si has 8 to 10 neighbours at 2.38–2.78 Å (uncounted ones from 2.78).
Volume 12.96 Å³/atom. Energy +8.8 meV/atom.

S1095, with 22 atoms in the cell that was calculated:
P1; a 4.796, b 6.462, c 9.262, α 89.9, β 89.0, γ 89.9
Zn 0.229 0.097 0.630
Zn 0.744 0.606 0.879
Zn 0.252 0.260 0.373
Zn 0.720 0.764 0.137
Zn 0.968 0.037 0.954
Zn 0.011 0.526 0.553
Zn 0.489 0.338 0.061
Zn 0.735 0.859 0.649
Si 0.226 0.736 0.748
Si 0.730 0.245 0.765
Si 0.233 0.631 0.266
Si 0.739 0.133 0.248
Cu 0.471 0.988 0.890
Cu 0.502 0.495 0.616
Cu 0.978 0.881 0.395
Cu 0.989 0.386 0.121
Cu 0.263 0.004 0.166
Cu 0.696 0.509 0.346
Cu 0.743 0.190 0.507
Cu 0.229 0.685 0.005
Cu 0.479 0.875 0.408
Cu 0.203 0.365 0.839
Zn has 8 to 14 neighbours at 2.44–3.07 Å (uncounted ones from 2.86); Cu has 9 to 12 neighbours at 2.34–2.83 Å (uncounted ones from 2.76); Si has 8 or 9 neighbours at 2.34–2.79 Å (uncounted ones from 2.71).
Volume 13.04 Å³/atom. Energy +26.0 meV/atom.

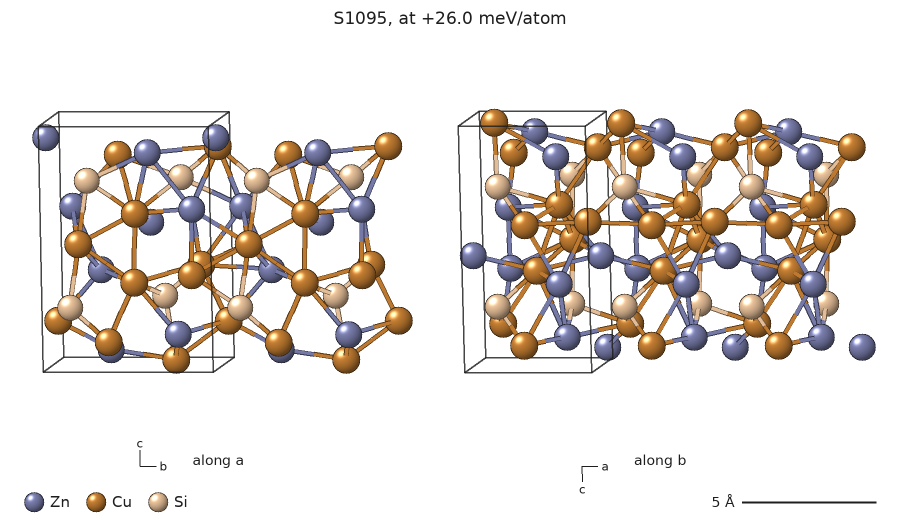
S1095, at +26.0 meV/atom, seen along a (left) and along b (right), with its conventional cell outlined.

S1273, with 22 atoms in the cell that was calculated:
P21212; a 6.566, b 9.571, c 4.643, α 90.0, β 90.0, γ 90.0
Zn 4c 0.894 0.372 0.225
Zn 4c 0.152 0.141 0.245
Si 4c 0.775 0.117 0.505
Cu 4c 0.795 0.095 0.001
Cu 4c 0.038 0.239 0.740
Cu 2b 0.500 0.000 0.273
Zn has 13 neighbours at 2.55–2.93 Å (uncounted ones from 2.88); Cu has 8 to 12 neighbours at 2.32–2.78 Å (uncounted ones from 2.85); Si has 5 neighbours at 2.32–2.38 Å.
Volume 13.26 Å³/atom. Energy +28.5 meV/atom.

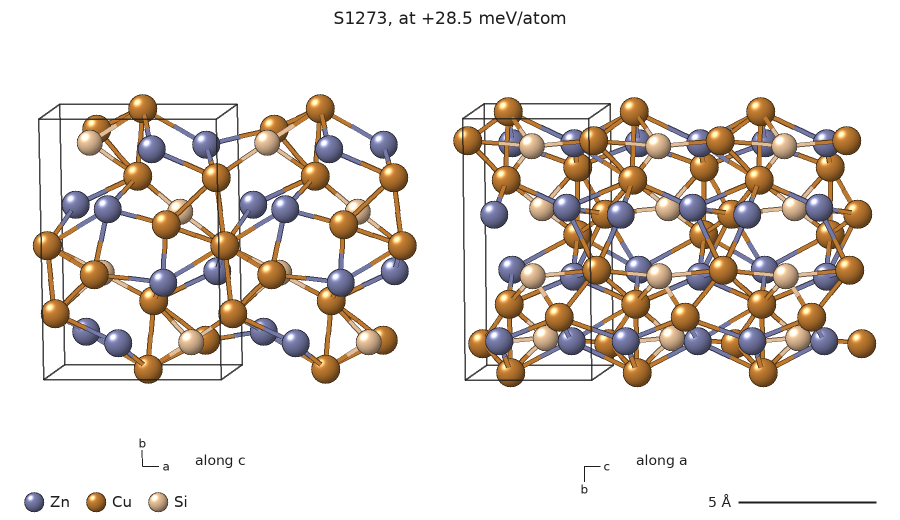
S1273, at +28.5 meV/atom, seen along c (left) and along a (right), with its conventional cell outlined.

S1322, with 22 atoms in the cell that was calculated:
P1; a 4.797, b 6.444, c 9.269, α 90.2, β 90.0, γ 91.2
Zn 0.534 0.521 0.433
Zn 0.754 0.093 0.374
Zn 0.253 0.600 0.132
Zn 0.743 0.256 0.630
Zn 0.259 0.758 0.877
Zn 0.019 0.030 0.054
Zn 0.214 0.517 0.647
Zn 0.480 0.332 0.943
Si 0.782 0.739 0.257
Si 0.273 0.232 0.241
Si 0.729 0.632 0.739
Si 0.221 0.117 0.758
Cu 0.519 0.979 0.115
Cu 0.974 0.869 0.583
Cu 0.980 0.379 0.881
Cu 0.031 0.489 0.384
Cu 0.718 0.001 0.839
Cu 0.253 0.187 0.500
Cu 0.753 0.679 0.000
Cu 0.475 0.876 0.607
Cu 0.774 0.357 0.161
Cu 0.261 0.858 0.348
Zn has 8 to 15 neighbours at 2.44–3.14 Å (uncounted ones from 2.85); Cu has 9 to 12 neighbours at 2.34–2.90 Å (uncounted ones from 2.78); Si has 8 neighbours at 2.34–2.76 Å (uncounted ones from 2.71).
Volume 13.02 Å³/atom. Energy +29.0 meV/atom.

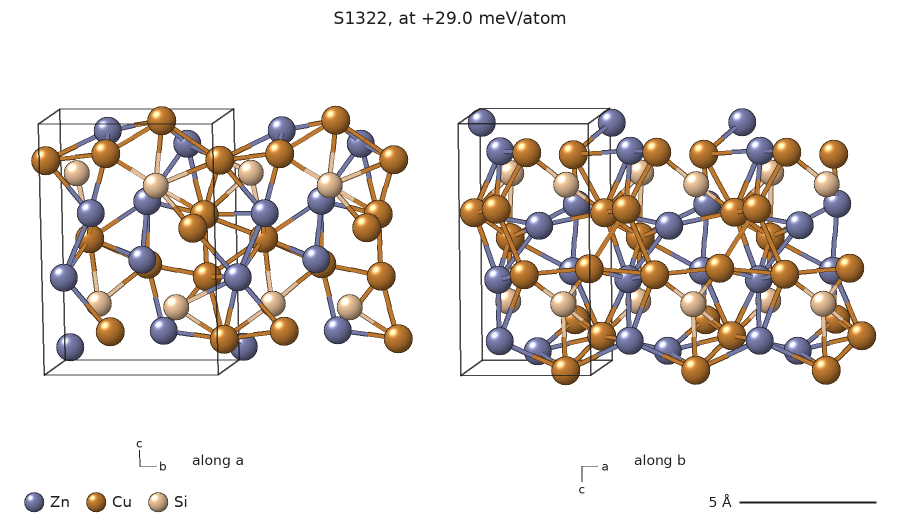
S1322, at +29.0 meV/atom, seen along a (left) and along b (right), with its conventional cell outlined.

The lowest state's formation energy from the elements is -0.051 eV per atom. It lies at +40.2 meV/atom against the lowest mixture of the competing phases that were tried. At 0 K in this potential, Zn4Cu5Si2 is unstable against decomposition into Zn8Cu5, Si and Cu4Si. In this potential, at 100, 200, 300, 450 and 600 K Zn4Cu5Si2 is unstable, and would split into Cu4Si, Si and ZnCu; at 750 and 900 K it is unstable, and would split into Cu15Si4, Si and ZnCu.
